# Piezoelectricity, polarisation and second harmonics: Th4Sc2Pd2O13, polymorph F3

The nominal charges in Th4Sc2Pd2O13 are Th +4, Sc +3, Pd +2 and O -2.

The state of this polymorph that was run is F3-1.

## Strained cells

The point group 2 has no inversion centre, so a strain can polarise the crystal. The relaxed cell was strained in each of the six ways, in both senses, with the atoms held at their fractional places. Each cell gave its polarisation as a Berry phase, its stress and its forces, in r²SCAN+rVV10 in our DFT code, on a mesh of 7×4×3 k-points. Shears are engineering strains, and a positive stress is a tension. The phases are along the cell's three vectors, in cycles, and only their changes mean anything. For each cell our DFT code printed the axis, the mesh, and the electronic, ionic and total phases, and returned the stress in GPa, as xx, yy, zz, yz, xz and xy, and the forces in eV/Å:

```
strain xx +1%
b1 7×4×3 -0.90039576 84.35306100 83.45266524
b2 7×4×3 0.00000035 89.00000000 89.00000035
b3 7×4×3 0.00000006 92.00000000 92.00000006
stress 3.8160 1.2481 1.3006 0.0000 -0.0800 0.0000
O1 -0.02957 0.02669 0.04175
O2 0.02957 0.02668 -0.04175
O3 0.00000 0.13686 0.00000
O4 -0.00587 0.00041 -0.00729
O5 0.00587 0.00040 0.00729
O6 0.10374 -0.05271 0.06591
O7 0.01458 0.00829 -0.00329
O8 -0.01731 -0.03440 -0.00875
O9 -0.10373 -0.05271 -0.06591
O10 0.01468 -0.00502 0.03315
O11 0.01731 -0.03440 0.00875
O12 -0.01468 -0.00504 -0.03315
O13 -0.01458 0.00828 0.00329
Sc1 -0.00577 -0.00624 0.03872
Sc2 0.00577 -0.00624 -0.03872
Pd1 0.03337 -0.01158 0.00872
Pd2 -0.03337 -0.01158 -0.00872
Th1 0.01862 -0.00858 0.02143
Th2 -0.03638 0.01474 -0.00440
Th3 0.03639 0.01474 0.00440
Th4 -0.01862 -0.00858 -0.02144

strain xx -1%
b1 7×4×3 -0.90418762 84.35306101 83.44887339
b2 7×4×3 0.00000041 89.00000000 89.00000041
b3 7×4×3 0.00000006 92.00000000 92.00000006
stress -3.9859 -1.3404 -1.3961 0.0000 0.0467 0.0000
O1 0.03281 -0.02834 -0.04284
O2 -0.03281 -0.02834 0.04283
O3 0.00000 -0.15251 0.00000
O4 0.00387 -0.00030 0.00527
O5 -0.00387 -0.00031 -0.00527
O6 -0.11420 0.06069 -0.07536
O7 -0.01822 -0.00802 -0.00099
O8 0.01925 0.03705 0.00878
O9 0.11420 0.06069 0.07536
O10 -0.01738 0.00495 -0.03737
O11 -0.01926 0.03705 -0.00878
O12 0.01738 0.00494 0.03737
O13 0.01822 -0.00803 0.00099
Sc1 -0.00256 0.00315 -0.04233
Sc2 0.00256 0.00315 0.04233
Pd1 -0.03708 0.01415 -0.01065
Pd2 0.03709 0.01414 0.01066
Th1 -0.02035 0.00871 -0.02367
Th2 0.03836 -0.01576 0.00599
Th3 -0.03836 -0.01576 -0.00599
Th4 0.02035 0.00871 0.02367

strain yy +1%
b1 7×4×3 -0.90768594 84.35306100 83.44537507
b2 7×4×3 0.00000042 89.00000000 89.00000042
b3 7×4×3 0.00000004 92.00000000 92.00000004
stress 1.2457 2.9306 1.4828 0.0000 0.0915 0.0000
O1 -0.02913 0.05375 0.02469
O2 0.02912 0.05374 -0.02469
O3 0.00000 0.07857 0.00000
O4 -0.05106 -0.00365 -0.00040
O5 0.05106 -0.00365 0.00040
O6 -0.00663 0.02931 -0.01583
O7 -0.04178 0.01800 0.01558
O8 0.03522 -0.02090 -0.02444
O9 0.00662 0.02931 0.01583
O10 -0.04170 -0.02003 -0.00142
O11 -0.03521 -0.02090 0.02444
O12 0.04170 -0.02003 0.00142
O13 0.04178 0.01799 -0.01557
Sc1 -0.05483 -0.07619 0.04000
Sc2 0.05483 -0.07620 -0.04000
Pd1 0.00041 -0.02151 0.00091
Pd2 -0.00040 -0.02151 -0.00091
Th1 0.02811 -0.01100 0.04049
Th2 -0.01342 0.01296 0.00309
Th3 0.01341 0.01296 -0.00309
Th4 -0.02810 -0.01100 -0.04049

strain yy -1%
b1 7×4×3 -0.89692358 84.35306102 83.45613744
b2 7×4×3 0.00000043 89.00000000 89.00000043
b3 7×4×3 0.00000005 92.00000000 92.00000005
stress -1.3439 -3.1624 -1.5248 0.0000 -0.0793 0.0000
O1 0.02849 -0.05435 -0.02503
O2 -0.02849 -0.05436 0.02503
O3 0.00000 -0.08124 0.00000
O4 0.06023 0.00378 -0.00157
O5 -0.06023 0.00378 0.00157
O6 0.01365 -0.03153 0.01411
O7 0.05127 -0.01834 -0.01850
O8 -0.04487 0.02112 0.02457
O9 -0.01365 -0.03153 -0.01411
O10 0.05114 0.02041 0.00024
O11 0.04487 0.02113 -0.02457
O12 -0.05114 0.02040 -0.00024
O13 -0.05127 -0.01835 0.01850
Sc1 0.06109 0.07858 -0.04145
Sc2 -0.06109 0.07860 0.04145
Pd1 0.00029 0.02290 0.00019
Pd2 -0.00028 0.02289 -0.00019
Th1 -0.02904 0.01202 -0.04296
Th2 0.01303 -0.01396 -0.00142
Th3 -0.01303 -0.01396 0.00142
Th4 0.02904 0.01203 0.04296

strain zz +1%
b1 7×4×3 -0.89646658 84.35306100 83.45659443
b2 7×4×3 0.00000044 89.00000000 89.00000044
b3 7×4×3 0.00000005 92.00000000 92.00000005
stress 1.3007 1.4747 2.7869 0.0000 -0.0184 0.0000
O1 -0.03691 0.06392 0.04816
O2 0.03691 0.06391 -0.04816
O3 0.00000 0.03969 0.00000
O4 -0.00620 -0.00240 -0.01914
O5 0.00620 -0.00241 0.01914
O6 0.04304 -0.01805 -0.08127
O7 0.00469 -0.00758 -0.01616
O8 -0.05964 -0.03540 -0.01663
O9 -0.04303 -0.01804 0.08127
O10 0.04036 -0.00206 0.00144
O11 0.05963 -0.03540 0.01663
O12 -0.04036 -0.00208 -0.00144
O13 -0.00469 -0.00760 0.01616
Sc1 -0.03671 -0.01679 0.04356
Sc2 0.03672 -0.01679 -0.04355
Pd1 -0.00277 -0.01006 0.00705
Pd2 0.00277 -0.01006 -0.00705
Th1 -0.01263 0.02287 -0.00872
Th2 -0.02105 -0.01426 0.01109
Th3 0.02105 -0.01426 -0.01109
Th4 0.01263 0.02287 0.00872

strain zz -1%
b1 7×4×3 -0.90803995 84.35306101 83.44502106
b2 7×4×3 0.00000040 89.00000000 89.00000040
b3 7×4×3 0.00000005 92.00000000 92.00000005
stress -1.3963 -1.5335 -3.0084 0.0000 0.0342 0.0000
O1 0.03740 -0.06480 -0.05311
O2 -0.03740 -0.06480 0.05311
O3 0.00000 -0.03992 0.00000
O4 0.00116 0.00261 0.02723
O5 -0.00116 0.00260 -0.02724
O6 -0.05038 0.02056 0.08895
O7 -0.00761 0.00853 0.02384
O8 0.06608 0.03804 0.01567
O9 0.05039 0.02057 -0.08895
O10 -0.04650 0.00231 0.00635
O11 -0.06609 0.03805 -0.01567
O12 0.04650 0.00230 -0.00635
O13 0.00761 0.00852 -0.02384
Sc1 0.04027 0.01287 -0.05451
Sc2 -0.04027 0.01288 0.05451
Pd1 0.00311 0.00939 -0.01112
Pd2 -0.00311 0.00939 0.01112
Th1 0.01354 -0.02553 0.00400
Th2 0.02221 0.01598 -0.00863
Th3 -0.02221 0.01598 0.00862
Th4 -0.01354 -0.02553 -0.00400

strain yz +2%
b1 7×4×3 -0.89981370 84.35306103 83.45324733
b2 7×4×3 0.00472976 89.00000000 89.00472976
b3 7×4×3 0.00449489 92.00000000 92.00449489
stress -0.0155 -0.0106 -0.0356 2.4001 0.0105 0.2132
O1 -0.04961 0.07763 0.13256
O2 -0.05471 -0.08169 0.13461
O3 0.14302 -0.00166 0.09143
O4 0.00146 0.02619 0.01879
O5 0.00108 -0.02555 0.01883
O6 -0.07597 -0.02715 -0.05271
O7 -0.00781 0.00351 -0.01747
O8 0.07179 -0.00570 -0.07417
O9 -0.07284 0.03119 -0.05004
O10 0.00174 -0.01184 -0.00224
O11 0.06564 0.00734 -0.07015
O12 0.00302 0.01168 -0.00140
O13 -0.00967 -0.00284 -0.01750
Sc1 0.02719 0.02142 -0.00902
Sc2 0.02585 -0.02378 -0.01563
Pd1 -0.01352 0.01016 -0.01673
Pd2 -0.01474 -0.00747 -0.01781
Th1 0.00737 0.06827 0.01891
Th2 -0.02743 -0.02878 -0.04625
Th3 -0.02428 0.02834 -0.04611
Th4 0.00242 -0.06928 0.02209

strain yz -2%
b1 7×4×3 -0.90454230 84.35306100 83.44851871
b2 7×4×3 -0.00472883 89.00000000 88.99527117
b3 7×4×3 -0.00449515 92.00000000 91.99550485
stress -0.0155 -0.0106 -0.0356 -2.4001 0.0105 -0.2132
O1 0.05472 -0.08168 -0.13461
O2 0.04960 0.07762 -0.13256
O3 -0.14302 -0.00166 -0.09143
O4 -0.00109 -0.02554 -0.01884
O5 -0.00146 0.02618 -0.01878
O6 0.07285 0.03118 0.05005
O7 0.00967 -0.00282 0.01750
O8 -0.06565 0.00733 0.07014
O9 0.07598 -0.02713 0.05271
O10 -0.00301 0.01170 0.00140
O11 -0.07179 -0.00570 0.07417
O12 -0.00174 -0.01186 0.00224
O13 0.00781 0.00350 0.01747
Sc1 -0.02585 -0.02378 0.01564
Sc2 -0.02718 0.02143 0.00902
Pd1 0.01474 -0.00747 0.01781
Pd2 0.01352 0.01017 0.01672
Th1 -0.00242 -0.06928 -0.02209
Th2 0.02428 0.02834 0.04611
Th3 0.02743 -0.02878 0.04625
Th4 -0.00737 0.06827 -0.01891

strain xz +2%
b1 7×4×3 -0.90000137 84.35306103 83.45305966
b2 7×4×3 0.00000035 89.00000000 89.00000035
b3 7×4×3 0.00000004 92.00000000 92.00000004
stress -0.2434 0.1272 -0.1569 0.0000 2.1249 0.0000
O1 0.10832 -0.06608 -0.07468
O2 -0.10833 -0.06609 0.07468
O3 0.00000 0.12605 0.00000
O4 -0.01427 -0.00137 -0.01518
O5 0.01427 -0.00138 0.01518
O6 0.18143 -0.09640 0.12085
O7 0.03859 -0.00874 0.04793
O8 0.04055 0.08200 -0.16779
O9 -0.18143 -0.09640 -0.12085
O10 0.05273 -0.00783 0.07062
O11 -0.04055 0.08200 0.16779
O12 -0.05273 -0.00785 -0.07062
O13 -0.03859 -0.00876 -0.04792
Sc1 0.13609 0.04313 -0.05655
Sc2 -0.13609 0.04313 0.05656
Pd1 0.06326 0.01279 0.03575
Pd2 -0.06326 0.01279 -0.03575
Th1 0.06880 -0.00472 -0.04156
Th2 0.01023 -0.01578 0.00209
Th3 -0.01023 -0.01578 -0.00209
Th4 -0.06881 -0.00472 0.04156

strain xz -2%
b1 7×4×3 -0.90455990 84.35306100 83.44850110
b2 7×4×3 0.00000050 89.00000000 89.00000050
b3 7×4×3 0.00000008 92.00000000 92.00000008
stress 0.0083 -0.2148 -0.0525 0.0000 -2.1253 0.0000
O1 -0.09769 0.05977 0.06315
O2 0.09768 0.05976 -0.06315
O3 0.00000 -0.13601 0.00001
O4 0.01027 0.00154 0.01556
O5 -0.01027 0.00153 -0.01556
O6 -0.19597 0.10523 -0.11965
O7 -0.04922 0.00976 -0.05024
O8 -0.01976 -0.07111 0.16207
O9 0.19597 0.10524 0.11965
O10 -0.06441 0.00805 -0.07564
O11 0.01976 -0.07110 -0.16207
O12 0.06441 0.00804 0.07564
O13 0.04922 0.00975 0.05024
Sc1 -0.13559 -0.04756 0.05050
Sc2 0.13560 -0.04755 -0.05050
Pd1 -0.06946 -0.01495 -0.04331
Pd2 0.06946 -0.01495 0.04330
Th1 -0.06995 0.00266 0.03963
Th2 -0.00691 0.01463 -0.00450
Th3 0.00691 0.01463 0.00450
Th4 0.06995 0.00266 -0.03964

strain xy +2%
b1 7×4×3 -0.90137174 84.35306101 83.45168928
b2 7×4×3 0.00138324 89.00000000 89.00138324
b3 7×4×3 0.00296371 92.00000000 92.00296371
stress -0.1141 -0.0998 -0.0475 0.2121 -0.0027 1.9578
O1 0.11229 -0.07359 -0.10193
O2 0.11137 0.06636 -0.09593
O3 0.32186 -0.00938 0.16739
O4 0.00375 -0.10448 0.00084
O5 -0.00720 0.10472 0.00158
O6 -0.10782 0.03613 -0.09003
O7 0.01997 -0.08193 -0.00871
O8 -0.07783 0.04006 0.05664
O9 -0.10023 -0.03378 -0.08268
O10 -0.00557 -0.10372 0.03030
O11 -0.07010 -0.03764 0.05938
O12 -0.01716 0.10604 0.03444
O13 0.00743 0.07820 -0.00588
Sc1 -0.04251 -0.06455 0.03904
Sc2 -0.04172 0.07010 0.04453
Pd1 -0.07339 -0.00436 0.01400
Pd2 -0.07358 0.01081 0.01218
Th1 -0.01815 0.02177 0.00502
Th2 0.03892 -0.02857 -0.04541
Th3 0.03482 0.02526 -0.04934
Th4 -0.01516 -0.01744 0.01458

strain xy -2%
b1 7×4×3 -0.90275462 84.35306100 83.45030639
b2 7×4×3 -0.00138240 89.00000000 88.99861760
b3 7×4×3 -0.00296371 92.00000000 91.99703629
stress -0.1141 -0.0998 -0.0475 -0.2121 -0.0027 -1.9578
O1 -0.11137 0.06637 0.09593
O2 -0.11230 -0.07360 0.10193
O3 -0.32186 -0.00938 -0.16738
O4 0.00720 0.10473 -0.00158
O5 -0.00374 -0.10449 -0.00084
O6 0.10024 -0.03379 0.08268
O7 -0.00743 0.07821 0.00587
O8 0.07010 -0.03764 -0.05938
O9 0.10783 0.03614 0.09002
O10 0.01716 0.10605 -0.03444
O11 0.07783 0.04006 -0.05665
O12 0.00557 -0.10373 -0.03029
O13 -0.01997 -0.08195 0.00871
Sc1 0.04173 0.07009 -0.04453
Sc2 0.04251 -0.06455 -0.03904
Pd1 0.07357 0.01081 -0.01218
Pd2 0.07338 -0.00436 -0.01400
Th1 0.01516 -0.01743 -0.01458
Th2 -0.03482 0.02525 0.04934
Th3 -0.03891 -0.02857 0.04541
Th4 0.01814 0.02177 -0.00502
```

A change of one cycle is a polarisation of one electron's charge times that vector over the volume. For the strain zz the phases change by 0.01157, 0.00000, 0.00000 over 2%. Multiplying by the unstrained vectors, dividing by 279.30 Å³ and by the strain, and taking 1 e/Å² as 16.022 C/m² gives 0.000, -0.129, 0.000 C/m² along x, y and z. Here and below a 3×6 matrix has the polarisation along x, y and z as rows and the strains xx, yy, zz, yz, xz and xy as columns. With the atoms held, and averaged over the symmetry, the piezoelectric tensor e in C/m² is:

```
 0.000   0.000   0.000  -0.097   0.000  -0.022
-0.042   0.120  -0.129   0.000  -0.025   0.000
 0.000   0.000   0.000  -0.110   0.000  -0.073
```

Real atoms don't stay put. The strain's forces on them, Λ, shift them by Φ⁻¹Λ, where Φ is the force constants, and the Born charges turn those shifts into a polarisation. The shifts, in Å for a strain of 1, are the following for one atom of each site, along x, y and z:

| Site | xx | yy | zz | yz | xz | xy |
| --- | --- | --- | --- | --- | --- | --- |
| O1 | -0.19 0.41 0.29 | -0.28 1.20 0.72 | 0.19 1.28 0.97 | -0.11 1.27 0.67 | 0.40 -0.51 -0.27 | 0.47 -0.84 -0.30 |
| O3 | 0.00 1.43 0.00 | 0.00 1.56 0.00 | 0.00 1.06 0.00 | 0.58 0.00 0.44 | 0.00 0.54 0.00 | 0.81 0.00 0.45 |
| O4 | -0.07 -0.07 -0.26 | -0.36 -0.12 -0.61 | -0.03 -0.17 -1.09 | 0.10 -0.17 0.15 | -0.29 0.05 -0.49 | -0.06 -0.42 0.05 |
| O6 | 0.48 -0.33 0.22 | -0.26 -0.42 -1.03 | 0.36 -0.52 -2.10 | -0.70 -1.39 -0.21 | 0.49 -0.10 0.60 | 0.03 0.58 -0.41 |
| O7 | 0.26 0.08 0.05 | 0.11 0.19 0.45 | 0.20 -0.02 0.55 | 0.13 -0.04 -0.02 | -0.28 0.04 0.61 | -0.19 -0.53 -0.04 |
| O8 | -0.02 -0.24 -0.44 | 0.59 -0.11 -0.90 | -0.16 -0.18 -0.82 | 0.05 -0.66 -0.18 | -0.47 0.33 -0.88 | -0.24 0.31 0.21 |
| O10 | 0.05 -0.25 0.30 | -0.73 -0.59 0.38 | 0.07 -0.52 0.49 | 0.13 0.46 -0.31 | 0.59 -0.15 -0.10 | -0.19 -0.62 0.10 |
| Sc1 | -0.23 -0.42 0.23 | -0.92 -1.42 0.46 | -1.00 -0.65 0.82 | 0.19 0.90 -0.21 | 0.83 0.11 -0.41 | -0.25 -0.80 0.12 |
| Pd1 | 0.00 0.27 0.15 | -0.07 0.71 0.66 | 0.02 0.48 0.76 | -0.16 1.05 -0.09 | 0.21 -0.09 -0.01 | 0.18 -0.42 0.06 |
| Th1 | 0.12 -0.12 0.10 | -0.02 -0.03 0.16 | -0.23 0.20 -0.29 | 0.11 0.56 0.25 | 0.43 0.11 -0.10 | -0.12 0.13 0.03 |
| Th2 | -0.10 -0.04 -0.16 | 0.08 -0.21 -0.63 | 0.16 -0.44 -0.79 | -0.03 -0.41 -0.28 | -0.18 -0.07 -0.15 | -0.04 0.04 -0.05 |

They add this to e, in C/m²:

```
 0.000   0.000   0.000   0.099   0.000  -0.210
-0.160  -0.776  -0.180   0.000   0.121   0.000
 0.000   0.000   0.000  -0.159   0.000   0.037
```

So the whole tensor is:

```
 0.000   0.000   0.000   0.002   0.000  -0.232
-0.202  -0.656  -0.309   0.000   0.096   0.000
 0.000   0.000   0.000  -0.269   0.000  -0.036
```

Its largest entry has a size of 0.66 ± 0.02 C/m². Worked out again, it changes by 0.001 with every frequency raised by 0.06%, as the tests moved the first frozen mode, with its noise added in quadrature; by 0.015 with the Born charges raised by the program's estimate of their error. In quadrature those give 0.015. With the field's response in HSE06 instead it is 0.65 C/m², which the error bar leaves out.

The same shifts lower the elastic constants by ΛᵀΦ⁻¹Λ/V, from a mean of 328.2 GPa for C₁₁, C₂₂ and C₃₃ with the atoms held to 281.8. At zero field, in GPa, they are:

```
359.0  112.9  119.6    0.0  -19.5    0.0
112.9  253.5  119.7    0.0   19.2    0.0
119.6  119.7  232.8    0.0    5.9    0.0
  0.0    0.0    0.0   92.2    0.0   16.9
-19.5   19.2    5.9    0.0   66.0    0.0
  0.0    0.0    0.0   16.9    0.0   62.2
```

The response to a stress is d = e C⁻¹, in pC/N:

```
 0.00   0.00   0.00   0.75   0.00  -3.94
 0.55  -2.94  -0.16   0.00   2.48   0.00
 0.00   0.00   0.00  -2.96   0.00   0.22
```

Over all directions, the largest longitudinal coefficient, the charge on two faces for a force across them, is 3.0 ± 0.1 pC/N, along (0.32, -0.90, -0.30). Worked out again, it changes by 0.01 with every frequency raised by 0.06%, as the tests moved the first frozen mode, with its noise added in quadrature; by 0.08 with the Born charges raised by the program's estimate of their error. In quadrature those give 0.08. With the field's response in HSE06 instead it is 3.0 pC/N, which the error bar leaves out. The strained cells' mesh, cutoff and step weren't tested, and aren't in these error bars. In Kelvin's form, which doubles the shear constants, the lowest eigenvalue of the elastic constants is 109.2 GPa.

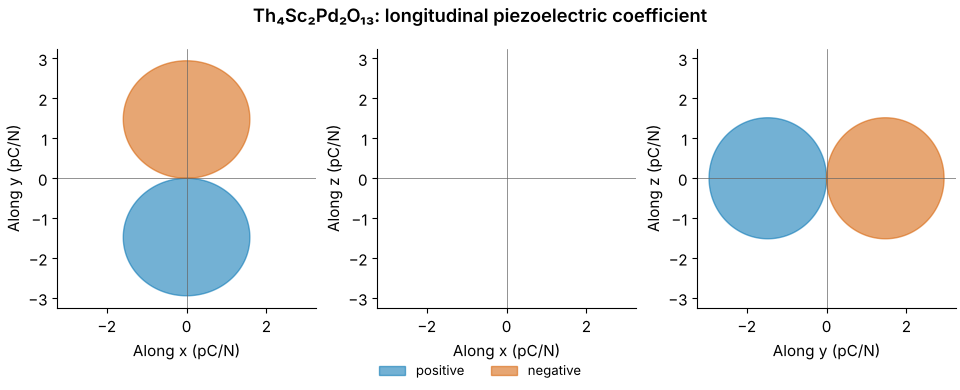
The longitudinal piezoelectric coefficient of polymorph F3 of Th4Sc2Pd2O13 in the three Cartesian planes. The distance from the centre is its size along that direction, and the colour its sign. A plane that looks empty has almost none.

## Polarisation

The point group 2 is polar. A polarisation has a meaning only against a non-polar reference, and the nearest centrosymmetric arrangement that was found in this cell needs an atom to move by 0.75 Å, so none is given.

## Second harmonics

Third-order perturbation theory in r²SCAN gives the electrons' static second-order susceptibility, half of which is the second-harmonic tensor. In pm/V, with the harmonic's polarisation as rows and the pump's pairs xx, yy, zz, yz, xz and xy as columns, it returned the susceptibility:

```
  0.0000    0.0000    0.0000    6.4154    0.0000  -17.5663
-17.5663   -7.4894    1.5087    0.0000    6.4154    0.0000
  0.0000    0.0000    0.0000    1.5087    0.0000    6.4154
```

Halved and averaged over the symmetry, that is:

```
 0.000   0.000   0.000   3.208   0.000  -8.783
-8.783  -3.745   0.754   0.000   3.208   0.000
 0.000   0.000   0.000   0.754   0.000   3.208
```

The largest static second-harmonic coefficient is d₁₆ = -8.78 ± 0.15 pm/V, and the root mean square for a powder is 6.73. That error bar is the program's own bound. These are the limits at long wavelength. The indices' dispersion, which decides whether the phases can be matched, isn't included.

The error bars are numerical, and rounded up. They leave out the functional's own error, which is usually the larger, and all effects of temperature.

These are this log's own runs. The modes and the unstrained crystal's tensors are from those of the earlier logs, whose wall times name their builds.

```
Our DFT code, r²SCAN+rVV10, the stress and forces of a strained cell: 21 atoms (C2 at rest), 7×4×3 k-points, 500 eV, 10 s (median of 12 runs) on one NVIDIA H100 GPU
```

## Limits

All values are at 0 K, for a single domain.
